# Inelastic neutron scattering: Sr3Sn2Mo7O28, polymorph F1

The nominal charges in Sr3Sn2Mo7O28 are Sr +2, Sn +4, Mo +6 and O -2.

The phonons here are calculated in the learned interatomic potential that was used for the structure search.

A neutron that creates a phonon loses that phonon's energy, so the scattering at each momentum transfer Q maps the spectrum. For one mode of angular frequency ω and eigenvector e, the strength is |Σ b·exp(−Q·U·Q/2)·(Q·e)/√m|²·(n + 1)·ħ/(2ω). Σ runs over the primitive cell's N atoms, b is the natural element's coherent scattering length in pymatgen's table, U the atom's mean square displacement, m its mass and n the mode's occupation. The dynamical matrix is taken at Q with the atoms' positions in its phases, so e already holds the phase factor through which the atoms interfere. S(Q, E) is the sum of the strengths in an energy bin, averaged over the directions of Q, and divided by N and by the bin's width. Modes under 0.1 THz are left out.

Polymorph F1 is an ensemble of orderings. This covers ordering F1-1 (P1, 40 atoms) and ordering F1-2 (P1, 40 atoms), which stand for 83% and 17% of its weight at 300 K, each for itself and for any uncalculated orderings that are assigned to it.

## Ordering F1-1

The phonons are the learned potential's, from a supercell of 3440 atoms. In each of 40 shells of Q, 0.25 1/Å thick, 100 vectors were drawn at random. The table gives S(Q, E) in thousandths of fm² per meV and atom, averaged over ranges of Q in 1/Å. Empty rows are skipped. Below the optical modes the scattering comes from few of the vectors, and is the least sure. Warming fills the low modes, but its thermal factor also weakens every one-phonon line, so the warm spectrum can lie under the cold one at high energies.

| Energy (meV) | 20 K, Q 0 to 2 | 20 K, Q 2 to 4 | 20 K, Q 4 to 6 | 20 K, Q 6 to 8 | 20 K, Q 8 to 10 | 300 K, Q 2 to 10 |
| --- | --- | --- | --- | --- | --- | --- |
| 0.0 to 2.6 | 0.1 | 4.4 | 8.2 | 25.2 | 15.5 | 110.2 |
| 2.6 to 5.2 | 0.5 | 4.6 | 18.1 | 30.8 | 41.0 | 116.4 |
| 5.2 to 7.8 | 0.9 | 10.5 | 33.2 | 61.1 | 80.7 | 146.8 |
| 7.8 to 10.3 | 1.7 | 18.3 | 54.2 | 92.5 | 145.5 | 187.1 |
| 10.3 to 12.9 | 1.8 | 22.1 | 56.7 | 104.8 | 153.0 | 166.3 |
| 12.9 to 15.5 | 1.7 | 22.8 | 58.6 | 102.0 | 153.3 | 144.5 |
| 15.5 to 18.1 | 1.8 | 21.1 | 55.1 | 97.2 | 144.7 | 121.8 |
| 18.1 to 20.7 | 1.8 | 19.7 | 52.9 | 90.1 | 136.9 | 104.6 |
| 20.7 to 23.3 | 1.8 | 19.2 | 50.3 | 89.5 | 131.5 | 92.8 |
| 23.3 to 25.9 | 1.4 | 15.9 | 41.5 | 73.3 | 110.8 | 71.4 |
| 25.9 to 28.4 | 1.4 | 15.7 | 41.4 | 70.2 | 103.7 | 64.4 |
| 28.4 to 31.0 | 1.8 | 17.5 | 45.8 | 81.1 | 115.4 | 70.3 |
| 31.0 to 33.6 | 1.5 | 13.6 | 35.9 | 64.9 | 94.0 | 54.4 |
| 33.6 to 36.2 | 1.0 | 10.8 | 28.7 | 50.6 | 73.0 | 41.0 |
| 36.2 to 38.8 | 1.1 | 11.6 | 29.5 | 51.1 | 76.5 | 41.1 |
| 38.8 to 41.4 | 1.5 | 12.5 | 32.8 | 60.8 | 86.8 | 45.2 |
| 41.4 to 43.9 | 1.9 | 12.2 | 31.1 | 55.4 | 79.6 | 39.7 |
| 43.9 to 46.5 | 1.7 | 9.5 | 23.9 | 43.1 | 63.2 | 30.4 |
| 46.5 to 49.1 | 2.3 | 11.4 | 28.4 | 52.6 | 74.1 | 35.8 |
| 49.1 to 51.7 | 1.6 | 7.8 | 20.8 | 38.0 | 55.9 | 26.7 |
| 51.7 to 54.3 | 1.4 | 7.2 | 18.2 | 33.3 | 48.5 | 23.2 |
| 54.3 to 56.9 | 0.9 | 4.0 | 10.3 | 19.6 | 29.2 | 13.9 |
| 56.9 to 59.5 | 0.5 | 3.0 | 7.7 | 13.9 | 20.8 | 10.2 |
| 59.5 to 62.0 | 1.0 | 5.3 | 13.1 | 23.4 | 35.9 | 17.4 |
| 62.0 to 64.6 | 0.6 | 3.6 | 9.0 | 16.3 | 25.9 | 12.3 |
| 64.6 to 67.2 | 0.5 | 2.4 | 6.1 | 11.3 | 17.3 | 8.3 |
| 67.2 to 69.8 | 0.3 | 1.6 | 4.0 | 7.8 | 10.6 | 5.4 |
| 69.8 to 72.4 | 0.2 | 1.3 | 3.6 | 6.2 | 9.5 | 4.6 |
| 72.4 to 75.0 | 0.0 | 0.2 | 0.5 | 1.0 | 1.0 | 0.6 |
| 75.0 to 77.6 | 0.2 | 1.2 | 3.3 | 5.6 | 9.2 | 4.2 |
| 77.6 to 80.1 | 0.1 | 0.3 | 0.8 | 1.6 | 2.3 | 1.1 |
| 80.1 to 82.7 | 0.4 | 2.5 | 6.5 | 11.7 | 18.4 | 8.4 |
| 82.7 to 85.3 | 0.3 | 1.5 | 3.8 | 6.9 | 11.3 | 5.0 |
| 85.3 to 87.9 | 0.3 | 1.6 | 4.5 | 8.4 | 12.2 | 5.7 |
| 87.9 to 90.5 | 0.2 | 1.3 | 3.3 | 5.9 | 9.0 | 4.1 |
| 90.5 to 93.1 | 0.2 | 1.3 | 3.2 | 6.0 | 9.9 | 4.2 |
| 93.1 to 95.6 | 0.3 | 2.2 | 5.6 | 10.0 | 15.3 | 6.7 |
| 95.6 to 98.2 | 0.2 | 1.6 | 3.7 | 6.7 | 10.8 | 4.6 |
| 98.2 to 100.8 | 0.1 | 0.6 | 1.6 | 3.1 | 5.0 | 2.0 |
| 100.8 to 103.4 | 0.2 | 1.6 | 3.9 | 6.4 | 10.6 | 4.5 |
| 103.4 to 106.0 | 0.4 | 2.6 | 6.4 | 12.1 | 17.3 | 7.7 |
| 106.0 to 108.6 | 0.2 | 1.6 | 3.9 | 7.0 | 11.2 | 4.6 |
| 108.6 to 111.2 | 0.3 | 1.4 | 3.6 | 6.5 | 9.6 | 4.2 |
| 111.2 to 113.7 | 0.4 | 2.1 | 5.2 | 9.4 | 14.3 | 6.0 |
| 113.7 to 116.3 | 0.7 | 3.1 | 7.6 | 14.6 | 21.4 | 9.0 |
| 116.3 to 118.9 | 0.5 | 2.1 | 5.3 | 10.0 | 15.7 | 6.4 |
| 118.9 to 121.5 | 0.3 | 1.2 | 3.1 | 5.6 | 8.2 | 3.5 |
| 121.5 to 124.1 | 0.2 | 1.0 | 2.3 | 4.4 | 6.5 | 2.4 |
| 124.1 to 126.7 | 0.0 | 0.0 | 0.0 | 0.0 | 0.0 | 0.0 |

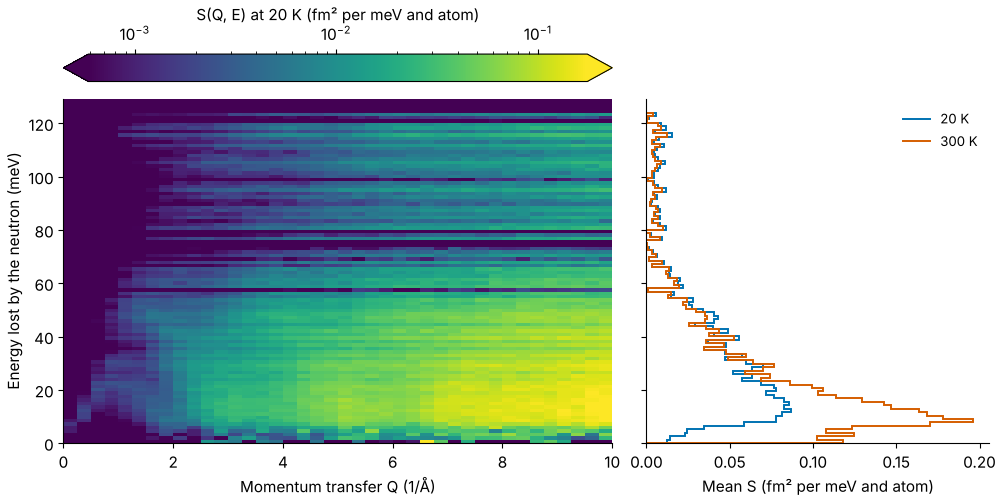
The coherent one-phonon scattering by a powder of ordering F1-1 at 20 K (left, on a logarithmic scale), and its mean over Q from 2 to 10 1/Å at two temperatures (right). The speckle comes from sampling 100 vectors in each shell of Q.

These are the peaks of the mean spectrum at 20 K. A peak is a bin, 1.29 meV wide, that stands over three combined standard errors above the dip between it and any higher one. The search starts after the first bin that lies wholly above 0.1 THz, and at most the ten highest are listed.

| Energy (meV) | THz | S (fm² per meV and atom) | Standard error of S over ten batches of directions |
| --- | --- | --- | --- |
| 12.3 | 2.97 | 0.0866 | ±0.0017 |
| 20.0 | 4.84 | 0.0779 | ±0.0012 |
| 25.2 | 6.09 | 0.0634 | ±0.0008 |
| 29.1 | 7.03 | 0.0702 | ±0.0008 |
| 33.0 | 7.97 | 0.0573 | ±0.0005 |
| 36.8 | 8.91 | 0.0475 | ±0.0006 |
| 39.4 | 9.53 | 0.0556 | ±0.0009 |
| 42.0 | 10.16 | 0.0489 | ±0.0008 |
| 47.2 | 11.41 | 0.0427 | ±0.0005 |
| 53.6 | 12.97 | 0.0280 | ±0.0005 |

## Ordering F1-2

The phonons are the learned potential's, from a supercell of 3240 atoms. In each of 40 shells of Q, 0.25 1/Å thick, 100 vectors were drawn at random. The table gives S(Q, E) in thousandths of fm² per meV and atom, averaged over ranges of Q in 1/Å. Empty rows are skipped. Below the optical modes the scattering comes from few of the vectors, and is the least sure. Warming fills the low modes, but its thermal factor also weakens every one-phonon line, so the warm spectrum can lie under the cold one at high energies.

| Energy (meV) | 20 K, Q 0 to 2 | 20 K, Q 2 to 4 | 20 K, Q 4 to 6 | 20 K, Q 6 to 8 | 20 K, Q 8 to 10 | 300 K, Q 2 to 10 |
| --- | --- | --- | --- | --- | --- | --- |
| 0.0 to 2.6 | 0.3 | 3.9 | 3.6 | 14.5 | 13.3 | 69.1 |
| 2.6 to 5.2 | 0.4 | 5.8 | 13.6 | 27.4 | 36.0 | 99.4 |
| 5.2 to 7.8 | 1.0 | 12.5 | 36.2 | 59.4 | 90.0 | 153.2 |
| 7.8 to 10.4 | 1.8 | 23.5 | 67.1 | 108.3 | 156.9 | 211.5 |
| 10.4 to 13.0 | 1.6 | 22.9 | 56.4 | 101.7 | 143.8 | 158.3 |
| 13.0 to 15.6 | 1.6 | 21.1 | 53.7 | 98.3 | 144.3 | 134.3 |
| 15.6 to 18.2 | 2.0 | 22.1 | 56.6 | 101.3 | 147.8 | 123.3 |
| 18.2 to 20.8 | 1.9 | 19.3 | 53.1 | 93.2 | 135.6 | 102.8 |
| 20.8 to 23.4 | 1.7 | 16.2 | 41.8 | 75.5 | 111.2 | 77.0 |
| 23.4 to 26.0 | 1.6 | 15.5 | 41.7 | 73.7 | 107.5 | 70.1 |
| 26.0 to 28.6 | 1.2 | 14.6 | 38.0 | 67.2 | 97.5 | 60.6 |
| 28.6 to 31.2 | 1.6 | 16.3 | 43.1 | 76.2 | 111.3 | 65.7 |
| 31.2 to 33.8 | 1.2 | 12.3 | 33.1 | 59.1 | 82.9 | 48.8 |
| 33.8 to 36.4 | 1.1 | 12.4 | 32.8 | 60.0 | 87.2 | 48.8 |
| 36.4 to 39.0 | 1.1 | 12.0 | 32.6 | 56.0 | 79.8 | 44.3 |
| 39.0 to 41.6 | 1.3 | 10.3 | 27.3 | 49.0 | 71.7 | 35.7 |
| 41.6 to 44.2 | 1.5 | 10.4 | 27.6 | 47.8 | 70.3 | 34.6 |
| 44.2 to 46.8 | 2.1 | 11.5 | 29.3 | 50.6 | 77.0 | 35.9 |
| 46.8 to 49.4 | 2.2 | 10.9 | 27.0 | 47.9 | 70.4 | 33.3 |
| 49.4 to 52.0 | 1.8 | 8.7 | 21.7 | 40.1 | 58.8 | 27.7 |
| 52.0 to 54.6 | 1.0 | 5.2 | 12.4 | 24.9 | 36.1 | 17.0 |
| 54.6 to 57.2 | 1.0 | 6.0 | 14.5 | 27.6 | 41.1 | 19.8 |
| 57.2 to 59.8 | 0.3 | 2.4 | 5.6 | 10.0 | 15.9 | 7.7 |
| 59.8 to 62.4 | 0.9 | 5.4 | 14.2 | 26.3 | 39.4 | 19.2 |
| 62.4 to 65.0 | 0.8 | 4.2 | 11.8 | 22.0 | 32.4 | 15.8 |
| 65.0 to 67.6 | 0.5 | 2.4 | 5.8 | 10.9 | 18.2 | 8.3 |
| 67.6 to 70.2 | 0.5 | 2.6 | 7.1 | 12.5 | 19.0 | 9.2 |
| 70.2 to 72.8 | 0.0 | 0.2 | 0.3 | 0.7 | 0.9 | 0.4 |
| 72.8 to 75.4 | 0.2 | 1.1 | 3.2 | 5.5 | 8.5 | 4.0 |
| 75.4 to 78.0 | 0.3 | 1.5 | 4.2 | 8.1 | 13.3 | 5.9 |
| 78.0 to 80.6 | 0.4 | 1.8 | 4.7 | 8.5 | 13.1 | 6.1 |
| 80.6 to 83.2 | 0.2 | 1.3 | 3.7 | 6.2 | 9.1 | 4.3 |
| 83.2 to 85.8 | 0.2 | 0.8 | 1.7 | 3.2 | 4.7 | 2.2 |
| 85.8 to 88.4 | 0.2 | 1.3 | 3.2 | 5.7 | 9.3 | 4.0 |
| 88.4 to 91.0 | 0.3 | 2.1 | 5.5 | 10.2 | 15.0 | 6.7 |
| 91.0 to 93.6 | 0.2 | 1.3 | 3.4 | 6.4 | 10.1 | 4.3 |
| 93.6 to 96.2 | 0.2 | 1.5 | 3.6 | 7.0 | 9.7 | 4.4 |
| 96.2 to 98.9 | 0.2 | 1.0 | 2.5 | 4.3 | 6.7 | 3.0 |
| 98.9 to 101.5 | 0.1 | 1.2 | 3.2 | 5.5 | 8.3 | 3.7 |
| 101.5 to 104.1 | 0.3 | 2.2 | 5.6 | 9.9 | 15.7 | 6.7 |
| 104.1 to 106.7 | 0.3 | 2.0 | 4.7 | 8.1 | 12.6 | 5.3 |
| 106.7 to 109.3 | 0.3 | 2.1 | 5.4 | 9.5 | 15.0 | 6.1 |
| 109.3 to 111.9 | 0.6 | 2.7 | 6.4 | 12.3 | 18.6 | 7.9 |
| 111.9 to 114.5 | 0.3 | 1.4 | 3.5 | 6.9 | 10.6 | 4.3 |
| 114.5 to 117.1 | 0.4 | 1.6 | 3.9 | 7.7 | 11.7 | 4.8 |
| 117.1 to 119.7 | 0.6 | 2.1 | 5.0 | 9.3 | 14.4 | 5.9 |
| 119.7 to 122.3 | 0.2 | 1.0 | 2.4 | 4.3 | 7.0 | 2.6 |
| 124.9 to 127.5 | 0.2 | 1.0 | 2.2 | 4.1 | 6.1 | 2.3 |
| 127.5 to 130.1 | 0.0 | 0.0 | 0.0 | 0.0 | 0.1 | 0.0 |

These are the peaks of the mean spectrum at 20 K. A peak is a bin, 1.30 meV wide, that stands over three combined standard errors above the dip between it and any higher one. The search starts after the first bin that lies wholly above 0.1 THz, and at most the ten highest are listed.

| Energy (meV) | THz | S (fm² per meV and atom) | Standard error of S over ten batches of directions |
| --- | --- | --- | --- |
| 9.8 | 2.36 | 0.0937 | ±0.0021 |
| 13.7 | 3.30 | 0.0866 | ±0.0014 |
| 17.6 | 4.25 | 0.0830 | ±0.0016 |
| 30.6 | 7.39 | 0.0661 | ±0.0010 |
| 37.1 | 8.96 | 0.0507 | ±0.0009 |
| 41.0 | 9.91 | 0.0511 | ±0.0009 |
| 47.5 | 11.48 | 0.0501 | ±0.0006 |
| 51.4 | 12.42 | 0.0407 | ±0.0008 |
| 56.6 | 13.68 | 0.0239 | ±0.0005 |
| 61.8 | 14.94 | 0.0327 | ±0.0006 |

## Limits

The bars cover the sampling alone. Incoherent scattering, absorption, scattering by several phonons and the modes' widths are left out, as is which Q and E an instrument can reach. With the force constants interpolated between the supercell's own wave vectors, ordering F1-1 has imaginary modes down to 0.75i THz, which are left out of any sum that meets them. At q = (−5/29, 2/29, 2/29) in the conventional cell's reciprocal axes, interpolation gives 0.75i THz, and a supercell that holds that wave vector gives 0.64 THz. So that mode is an artefact of the interpolation. False softness tends to overstate the atoms' thermal motion, and makes other values that hang on the lowest modes less sure. No separate long-range electric term is added to the phonons, so the splitting of longitudinal from transverse optical modes is missing at Γ and rough near it.
